# Bound pairs of defects: Si3SnGeO9, polymorph F1

The nominal charges in Si3SnGeO9 are Si +4, Sn +2, Ge +4 and O -2.

Defects of opposite charge attract, and two antisites that undo each other can sit side by side. So the cheapest neutral exchanges or pairs of vacancies were put in one cell and relaxed, the first on its chosen site and the second on the nearest site of its kind. A vacancy near its own interstitial wasn't tried. Such a pair may heal, but where it doesn't it can be much cheaper than the two apart. Such a cell is neutral, but its dipole still meets its images. That is taken away as for two point charges, of the size that the two have when apart, in the static permittivity, and half of it joins the error bar, taken at their nominal charges if those are larger.

The supercell of 112 atoms, the settings of VASP's r²SCAN+rVV10, the formation energy and the crystal's chemical potentials are those of the native point defects. There the perfect cell's energy was −1209.0519 eV, and HSE06's band edges gave E_v = 1.825 eV and a gap of 4.06 eV.

## The Ge-on-Si antisite with the Si-on-Ge antisite

The two sites are 3.04 Å apart in the perfect crystal. VASP printed this energy after each step of the relaxation, in eV, and then these last iterations.

```
   1 F= -.12065272E+04 E0= -.12065272E+04  d E =-.789705E-21
   1 F= -.12088088E+04 E0= -.12088088E+04  d E =-.120881E+04
   2 F= -.12085828E+04 E0= -.12085828E+04  d E =-.120858E+04
   3 F= -.12090060E+04 E0= -.12090060E+04  d E =-.120901E+04
   4 F= -.12089082E+04 E0= -.12089082E+04  d E =-.120891E+04
   5 F= -.12090555E+04 E0= -.12090555E+04  d E =-.120906E+04
   6 F= -.12090116E+04 E0= -.12090116E+04  d E =-.120901E+04
   7 F= -.12090800E+04 E0= -.12090800E+04  d E =-.120908E+04
   8 F= -.12090551E+04 E0= -.12090551E+04  d E =-.120906E+04
   9 F= -.12090870E+04 E0= -.12090870E+04  d E =-.120909E+04
  10 F= -.12090790E+04 E0= -.12090790E+04  d E =-.120908E+04
  11 F= -.12090906E+04 E0= -.12090906E+04  d E =-.120909E+04
  12 F= -.12090818E+04 E0= -.12090818E+04  d E =-.120908E+04
  13 F= -.12090928E+04 E0= -.12090928E+04  d E =-.120909E+04
  14 F= -.12090825E+04 E0= -.12090825E+04  d E =-.120908E+04
  15 F= -.12090931E+04 E0= -.12090931E+04  d E =-.120909E+04
  16 F= -.12090859E+04 E0= -.12090859E+04  d E =-.120909E+04
  17 F= -.12090939E+04 E0= -.12090939E+04  d E =-.120909E+04
  18 F= -.12090856E+04 E0= -.12090856E+04  d E =-.120909E+04
   1 F= -.12090854E+04 E0= -.12090854E+04  d E =-.313950E-21

       N       E                     dE             d eps       ncg     rms          rms(c)
DAV:   1    -0.120908563027E+04   -0.12091E+04   -0.27773E-03   704   0.232E-01    0.794E-02
DAV:   2    -0.120908541911E+04    0.21115E-03   -0.69011E-04   480   0.100E-01    0.449E-02
DAV:   3    -0.120908548718E+04   -0.68064E-04   -0.16447E-03   648   0.968E-02    0.478E-02
DAV:   4    -0.120908543844E+04    0.48737E-04   -0.24898E-04   360   0.600E-02
   1 F= -.12090854E+04 E0= -.12090854E+04  d E =-.313950E-21

  free  energy   TOTEN  =     -1209.08543844 eV
  energy  without entropy=    -1209.08543844  energy(sigma->0) =    -1209.08543844
```

With the other k-point the same atoms gave this.

```
   1 F= -.12090815E+04 E0= -.12090815E+04  d E =-.734438E-21
```

Among the native defects, the two relaxed states gave these values.

| State | E_defect − E_perfect (eV) | Far atoms' constant (V) | E_corr (eV) | E_f against the pure elements, at E_F = 0 (eV) |
|---|---|---|---|---|
| Ge-on-Si antisite at 0 | −1.209 | 0.000 | 0.000 | 3.87 |
| Si-on-Ge antisite at 0 | 1.126 | 0.000 | 0.000 | −3.96 |

The pair's cell lies −1209.0854 − (−1209.0519) = −0.034 eV from the perfect one, and its largest force ended at 0.295 eV/Å. The relaxation and the second sampling of k took 27 min of wall time on 16 CPU cores. Far apart the two are cheapest at charges 0 and 0, where they cost (−1.209) + (0.000) + (1.126) + (0.000) = −0.082 eV, counting each one's difference and its correction. Their binding energy is −0.082 − (−0.034) = −0.05 ± 0.03 eV, where a positive value means that they attract. The error bar covers the k-points, the corrections and the three relaxations, and leaves out strain between images and the functional. An exchange adds and removes nothing, so the pair costs −0.03 eV under any conditions.

## The Si-on-Sn antisite with the Sn-on-Si antisite

The two sites are 3.43 Å apart in the perfect crystal. VASP printed this energy after each step of the relaxation, in eV, and then these last iterations.

```
   1 F= -.11925835E+04 E0= -.11925835E+04  d E =-.285714E-36
   1 F= -.12025275E+04 E0= -.12025275E+04  d E =-.120253E+04
   2 F= -.12034188E+04 E0= -.12034188E+04  d E =-.120342E+04
   3 F= -.12032475E+04 E0= -.12032475E+04  d E =-.120325E+04
   4 F= -.12037651E+04 E0= -.12037651E+04  d E =-.120377E+04
   5 F= -.12039991E+04 E0= -.12039991E+04  d E =-.120400E+04
   6 F= -.12033972E+04 E0= -.12033972E+04  d E =-.120340E+04
   7 F= -.12039533E+04 E0= -.12039533E+04  d E =-.120395E+04
   8 F= -.12040798E+04 E0= -.12040798E+04  d E =-.120408E+04
   9 F= -.12040963E+04 E0= -.12040963E+04  d E =-.120410E+04
  10 F= -.12041082E+04 E0= -.12041082E+04  d E =-.120411E+04
  11 F= -.12041188E+04 E0= -.12041188E+04  d E =-.120412E+04
  12 F= -.12041204E+04 E0= -.12041204E+04  d E =-.120412E+04
  13 F= -.12041293E+04 E0= -.12041293E+04  d E =-.120413E+04
  14 F= -.12041341E+04 E0= -.12041341E+04  d E =-.120413E+04
  15 F= -.12041420E+04 E0= -.12041420E+04  d E =-.120414E+04
  16 F= -.12041419E+04 E0= -.12041419E+04  d E =-.120414E+04
  17 F= -.12041452E+04 E0= -.12041452E+04  d E =-.120415E+04
  18 F= -.12041437E+04 E0= -.12041437E+04  d E =-.120414E+04
  19 F= -.12041520E+04 E0= -.12041520E+04  d E =-.120415E+04
  20 F= -.12041509E+04 E0= -.12041509E+04  d E =-.120415E+04
  21 F= -.12041566E+04 E0= -.12041566E+04  d E =-.120416E+04
  22 F= -.12041531E+04 E0= -.12041531E+04  d E =-.120415E+04
  23 F= -.12041589E+04 E0= -.12041589E+04  d E =-.120416E+04
  24 F= -.12041530E+04 E0= -.12041530E+04  d E =-.120415E+04
  25 F= -.12041596E+04 E0= -.12041596E+04  d E =-.120416E+04
  26 F= -.12041519E+04 E0= -.12041519E+04  d E =-.120415E+04
  27 F= -.12041610E+04 E0= -.12041610E+04  d E =-.120416E+04
  28 F= -.12041540E+04 E0= -.12041540E+04  d E =-.120415E+04
   1 F= -.12041540E+04 E0= -.12041540E+04  d E =-.318464E-22

       N       E                     dE             d eps       ncg     rms          rms(c)
DAV:   1    -0.120415401266E+04   -0.12042E+04   -0.22426E-04   392   0.893E-02    0.187E-02
DAV:   2    -0.120415400842E+04    0.42489E-05   -0.12541E-04   376   0.395E-02    0.159E-02
DAV:   3    -0.120415400253E+04    0.58871E-05   -0.28540E-05   360   0.207E-02    0.964E-03
DAV:   4    -0.120415400099E+04    0.15427E-05   -0.23491E-05   360   0.257E-02
   1 F= -.12041540E+04 E0= -.12041540E+04  d E =-.318464E-22

  free  energy   TOTEN  =     -1204.15400099 eV
  energy  without entropy=    -1204.15400099  energy(sigma->0) =    -1204.15400099
```

With the other k-point the same atoms gave this.

```
   1 F= -.12041404E+04 E0= -.12041404E+04  d E =-.523586E-11
```

Among the native defects, the two relaxed states gave these values.

| State | E_defect − E_perfect (eV) | Far atoms' constant (V) | E_corr (eV) | E_f against the pure elements, at E_F = 0 (eV) |
|---|---|---|---|---|
| Si-on-Sn antisite at 0 | 15.714 | 0.000 | 0.000 | 0.08 |
| Sn-on-Si antisite at 0 | −10.749 | 0.000 | 0.000 | 4.89 |

The pair's cell lies −1204.1540 − (−1209.0519) = 4.898 eV from the perfect one, and its largest force ended at 0.129 eV/Å. The relaxation and the second sampling of k took 50 min of wall time on 16 CPU cores. Far apart the two are cheapest at charges 0 and 0, where they cost (15.714) + (0.000) + (−10.749) + (0.000) = 4.964 eV, counting each one's difference and its correction. Their binding energy is 4.964 − (4.898) = 0.07 ± 0.05 eV, where a positive value means that they attract. The error bar covers the k-points, the corrections and the three relaxations, and leaves out strain between images and the functional. An exchange adds and removes nothing, so the pair costs 4.90 eV under any conditions.

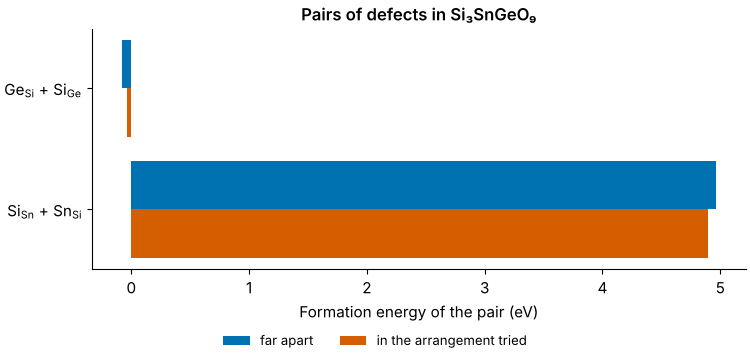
Each neutral pair's formation energy with its two defects far apart, and with the second on the nearest site of its kind to the first one's chosen site, which needn't be the closest pair in the crystal. The difference is their binding energy. A subscript is the site.

One arrangement of each pair was tried: the first defect on its chosen site, and the second on the nearest to that, which needn't be its own best. Another may bind more strongly.
